# The orderings of BaReMo5 on framework F1

BaReMo5 is treated as an alloy, with no charges. This lists ways in which its elements can be arranged on one framework, each relaxed, atoms and cell together. These energies come from a learned interatomic potential, not from DFT, and are for static structures at zero pressure.

Framework F1 was taken from state S4. In its cell of 42 atoms, Mo and Re share sites, which gives 1947792 arrangements. With the shared sites taken as alike it has space group P4/nmm, and 16 symmetry operations map the cell on itself. 4020 distinct ones were relaxed. A lattice cluster expansion proposed most of them, by importance sampling, but every energy is the potential's own.

The mean cell, in Å and degrees: a 4.428, b 4.428, c 45.932, α 90.0, β 90.0, γ 90.0
Its other atoms, in fractional coordinates:
Ba 0.999 0.501 0.009
Ba 0.998 0.500 0.144
Ba 0.998 0.500 0.274
Ba 0.501 0.000 0.946
Ba 0.498 0.001 0.076
Ba 0.498 0.000 0.211
The shared sites:
1 0.001 0.000 0.815
2 0.501 0.000 0.851
3 0.001 0.000 0.884
4 0.500 0.000 0.713
5 0.001 0.000 0.747
6 0.501 0.000 0.782
7 0.000 0.000 0.610
8 0.500 0.000 0.644
9 0.000 0.000 0.678
10 0.500 0.000 0.507
11 0.000 0.000 0.541
12 0.500 0.000 0.576
13 0.999 0.000 0.404
14 0.499 0.000 0.439
15 0.000 0.000 0.473
16 0.499 0.500 0.336
17 0.999 0.000 0.336
18 0.499 0.000 0.371
19 0.501 0.500 0.815
20 0.001 0.500 0.848
21 0.501 0.500 0.884
22 0.000 0.500 0.712
23 0.501 0.500 0.747
24 0.001 0.500 0.781
25 0.500 0.500 0.610
26 0.000 0.500 0.644
27 0.500 0.500 0.678
28 0.000 0.500 0.507
29 0.500 0.500 0.541
30 0.000 0.500 0.575
31 0.499 0.500 0.404
32 0.999 0.500 0.438
33 0.500 0.500 0.473
34 0.499 0.000 0.306
35 0.001 0.500 0.914
36 0.999 0.500 0.369

Each line gives the elements on the shared sites in that order, the space group before relaxing if it isn't P1, the number of arrangements that symmetry makes the same as this one, the relaxed volume in Å³/atom, and the energy in meV per atom above the lowest state of BaReMo5 that the search found. These are the 100 lowest of the 4020, in no order.

Mo Re Mo Mo Mo Mo Mo Mo Mo Mo Mo Mo Mo Mo Mo Mo Mo Mo Mo Mo Mo Re Mo Mo Mo Mo Mo Mo Mo Mo Mo Re Mo Re Re Re, P4mm, ×2, 21.50, +1.2
Mo Re Mo Mo Mo Mo Mo Mo Mo Mo Mo Mo Mo Re Mo Mo Mo Mo Mo Mo Mo Mo Mo Mo Mo Mo Mo Re Mo Mo Mo Mo Mo Re Re Re, P4mm, ×2, 21.48, +0.9
Re Re Mo Mo Mo Mo Mo Mo Re Mo Mo Mo Mo Mo Mo Mo Mo Mo Mo Mo Mo Mo Mo Mo Mo Mo Mo Mo Mo Mo Mo Mo Mo Re Re Re, Pmm2, ×4, 21.48, +2.0
Mo Re Mo Mo Mo Re Mo Mo Mo Mo Mo Mo Mo Re Mo Mo Mo Mo Mo Mo Mo Mo Mo Mo Mo Mo Mo Mo Mo Mo Mo Mo Mo Re Re Re, P4mm, ×2, 21.50, +1.6
Mo Re Mo Re Mo Mo Mo Mo Mo Mo Mo Mo Mo Mo Mo Mo Mo Mo Mo Mo Mo Mo Mo Mo Mo Mo Mo Mo Mo Re Mo Mo Mo Re Re Re, P4mm, ×2, 21.48, +0.1
Mo Re Mo Re Mo Mo Mo Mo Mo Mo Mo Re Mo Mo Mo Mo Mo Mo Mo Mo Mo Mo Mo Mo Mo Mo Mo Mo Mo Mo Mo Mo Mo Re Re Re, P4mm, ×2, 21.50, 0.0
Mo Re Mo Mo Mo Mo Mo Mo Mo Re Mo Mo Mo Mo Mo Mo Re Mo Mo Mo Mo Mo Mo Mo Mo Mo Re Mo Mo Mo Mo Mo Mo Re Re Mo, Pmm2, ×4, 21.48, +2.1
Mo Re Mo Mo Mo Mo Mo Mo Re Mo Mo Mo Mo Mo Mo Mo Mo Mo Mo Mo Mo Mo Re Mo Mo Mo Mo Mo Mo Mo Mo Mo Mo Re Re Re, Pmm2, ×4, 21.48, +0.9
Mo Re Mo Mo Mo Mo Mo Mo Mo Mo Mo Mo Mo Mo Re Mo Re Mo Mo Mo Mo Mo Mo Mo Re Mo Mo Mo Mo Mo Mo Mo Mo Re Re Mo, Pmm2, ×4, 21.50, +2.2
Mo Re Mo Mo Mo Mo Mo Mo Mo Mo Mo Mo Mo Mo Mo Mo Mo Mo Mo Mo Mo Mo Mo Mo Mo Mo Mo Mo Mo Re Mo Re Mo Re Re Re, P4mm, ×2, 21.49, +1.1
Mo Mo Mo Re Mo Mo Mo Mo Mo Mo Mo Mo Mo Mo Mo Mo Mo Mo Mo Mo Re Mo Mo Mo Mo Mo Mo Mo Re Mo Mo Mo Mo Re Re Re, Pmm2, ×4, 21.49, +2.1
Mo Re Mo Mo Mo Mo Mo Mo Re Mo Mo Re Mo Mo Mo Mo Mo Mo Mo Mo Mo Mo Mo Mo Mo Mo Mo Mo Mo Mo Mo Mo Mo Re Re Re, Pmm2, ×4, 21.48, +0.3
Mo Re Mo Mo Mo Mo Re Mo Mo Mo Mo Mo Mo Mo Mo Mo Mo Mo Mo Mo Mo Mo Re Mo Mo Mo Mo Mo Mo Mo Mo Mo Mo Re Re Re, Pmm2, ×4, 21.47, +0.5
Mo Re Mo Mo Mo Mo Mo Re Mo Mo Mo Mo Mo Mo Mo Mo Mo Mo Mo Mo Mo Mo Mo Mo Mo Mo Mo Mo Re Mo Mo Mo Mo Re Re Re, Pmm2, ×4, 21.48, +0.3
Mo Re Mo Re Mo Mo Mo Mo Mo Mo Mo Mo Mo Mo Mo Re Mo Mo Mo Mo Mo Mo Mo Mo Mo Mo Mo Mo Mo Mo Mo Mo Mo Re Re Re, Pmm2, ×4, 21.50, +2.2
Mo Re Mo Mo Mo Re Mo Mo Mo Mo Mo Mo Mo Mo Mo Mo Mo Mo Mo Mo Mo Mo Mo Mo Mo Mo Mo Mo Mo Mo Mo Mo Re Re Re Re, Pmm2, ×4, 21.49, +1.5
Mo Re Mo Mo Mo Mo Mo Mo Mo Mo Mo Mo Mo Mo Mo Mo Mo Mo Mo Mo Mo Mo Mo Mo Mo Mo Mo Re Mo Re Mo Mo Mo Re Re Re, P4mm, ×2, 21.50, +1.0
Mo Re Mo Mo Mo Mo Mo Mo Mo Mo Mo Mo Mo Mo Re Mo Re Mo Mo Mo Mo Re Mo Mo Mo Mo Mo Mo Mo Mo Mo Mo Mo Re Re Mo, Pmm2, ×4, 21.49, +2.1
Mo Re Mo Mo Mo Mo Mo Re Mo Mo Mo Mo Mo Mo Mo Mo Mo Mo Mo Mo Mo Mo Mo Re Mo Mo Mo Mo Mo Mo Mo Mo Mo Re Re Re, P4mm, ×2, 21.48, +0.6
Mo Re Mo Mo Mo Mo Mo Mo Re Mo Mo Mo Mo Mo Mo Mo Mo Mo Mo Mo Mo Mo Mo Mo Mo Mo Mo Mo Mo Mo Mo Mo Re Re Re Re, Pmm2, ×4, 21.49, +0.4
Mo Re Mo Mo Mo Mo Mo Mo Mo Mo Mo Mo Mo Mo Re Mo Re Mo Mo Mo Mo Mo Mo Mo Mo Re Mo Mo Mo Mo Mo Mo Mo Re Re Mo, Pmm2, ×4, 21.48, +2.1
Mo Re Mo Mo Mo Mo Mo Re Mo Mo Mo Mo Mo Mo Mo Mo Mo Mo Mo Mo Mo Mo Mo Mo Mo Mo Mo Mo Mo Re Mo Mo Mo Re Re Re, P4/nmm, ×1, 21.48, +0.6
Mo Re Mo Mo Mo Mo Mo Re Mo Mo Mo Re Mo Mo Mo Mo Mo Mo Mo Mo Mo Mo Mo Mo Mo Mo Mo Mo Mo Mo Mo Mo Mo Re Re Re, P4mm, ×2, 21.48, +1.0
Mo Re Mo Mo Mo Re Mo Mo Mo Mo Mo Mo Mo Mo Mo Mo Mo Mo Mo Mo Mo Mo Mo Mo Mo Mo Mo Mo Re Mo Mo Mo Mo Re Re Re, Pmm2, ×4, 21.50, +1.2
Mo Re Mo Re Mo Mo Mo Mo Mo Mo Re Mo Mo Mo Mo Mo Re Mo Mo Mo Mo Mo Mo Mo Mo Mo Mo Mo Mo Mo Mo Mo Mo Re Re Mo, Pmm2, ×4, 21.48, +2.1
Mo Re Mo Mo Mo Mo Mo Mo Re Mo Mo Mo Mo Mo Mo Mo Mo Mo Mo Mo Mo Mo Mo Mo Mo Mo Mo Mo Re Mo Mo Mo Mo Re Re Re, Pmmn, ×2, 21.50, +0.2
Mo Re Mo Mo Mo Re Mo Mo Mo Mo Mo Mo Mo Mo Mo Mo Mo Mo Mo Mo Mo Mo Mo Mo Mo Re Mo Mo Mo Mo Mo Mo Mo Re Re Re, P4mm, ×2, 21.49, +1.2
Mo Re Mo Mo Mo Mo Mo Re Mo Mo Mo Mo Mo Mo Mo Mo Re Mo Mo Mo Mo Mo Mo Mo Mo Mo Mo Mo Mo Mo Mo Mo Re Re Re Mo, Pmm2, ×4, 21.50, +2.2
Mo Re Mo Mo Mo Mo Mo Mo Mo Mo Mo Mo Mo Mo Mo Mo Mo Mo Mo Mo Mo Mo Mo Re Mo Mo Mo Re Mo Mo Mo Mo Mo Re Re Re, P4mm, ×2, 21.49, +0.5
Mo Mo Re Mo Re Mo Mo Mo Mo Mo Mo Mo Mo Mo Mo Mo Mo Mo Mo Mo Mo Mo Mo Mo Mo Mo Mo Mo Re Mo Mo Mo Mo Re Re Re, Pmm2, ×4, 21.50, +2.2
Mo Re Mo Mo Mo Mo Mo Mo Mo Re Mo Mo Mo Mo Mo Mo Mo Mo Mo Mo Mo Re Mo Mo Mo Mo Mo Mo Mo Mo Mo Mo Mo Re Re Re, P4/nmm, ×1, 21.48, +0.1
Mo Re Mo Mo Mo Mo Mo Re Mo Mo Mo Mo Mo Mo Mo Mo Mo Mo Mo Mo Mo Re Mo Mo Mo Mo Mo Mo Mo Mo Mo Mo Mo Re Re Re, P4mm, ×2, 21.48, +0.6
Mo Mo Re Mo Mo Mo Mo Re Mo Re Mo Mo Mo Mo Mo Mo Mo Mo Mo Mo Mo Mo Mo Mo Mo Mo Mo Mo Mo Mo Mo Mo Mo Re Re Re, Pmm2, ×4, 21.49, +2.1
Mo Re Mo Mo Re Mo Mo Mo Mo Mo Mo Mo Mo Mo Mo Mo Mo Mo Mo Mo Mo Mo Mo Mo Mo Mo Mo Re Mo Mo Mo Mo Mo Re Re Re, Pmm2, ×4, 21.49, +0.4
Mo Re Mo Mo Mo Mo Mo Mo Re Mo Re Mo Mo Mo Mo Mo Mo Mo Mo Mo Mo Mo Mo Mo Mo Mo Mo Mo Mo Mo Mo Mo Mo Re Re Re, P-4m2, ×2, 21.48, +0.1
Mo Mo Re Mo Mo Mo Mo Mo Mo Mo Mo Mo Mo Mo Mo Mo Mo Mo Mo Mo Mo Mo Re Mo Re Mo Mo Mo Mo Mo Mo Mo Mo Re Re Re, Pmm2, ×4, 21.49, +2.2
Mo Re Mo Mo Mo Mo Mo Mo Mo Re Mo Mo Mo Mo Mo Mo Mo Mo Mo Mo Mo Mo Mo Mo Re Mo Mo Mo Mo Mo Mo Mo Mo Re Re Re, Pmm2, ×4, 21.49, +0.4
Re Re Mo Mo Mo Mo Mo Re Mo Mo Mo Mo Mo Mo Mo Mo Mo Mo Mo Mo Mo Mo Mo Mo Mo Mo Mo Mo Mo Mo Mo Mo Mo Re Re Re, Pmm2, ×4, 21.49, +2.1
Mo Mo Re Mo Mo Mo Mo Mo Mo Mo Mo Re Mo Mo Mo Mo Mo Mo Mo Mo Mo Re Mo Mo Mo Mo Mo Mo Mo Mo Mo Mo Mo Re Re Re, Pmm2, ×4, 21.48, +2.1
Mo Re Mo Re Mo Mo Mo Mo Mo Mo Mo Mo Mo Mo Mo Mo Mo Mo Mo Mo Mo Mo Mo Mo Mo Re Mo Mo Mo Mo Mo Mo Mo Re Re Re, P4mm, ×2, 21.48, +0.5
Mo Re Mo Mo Mo Mo Mo Mo Mo Mo Mo Mo Mo Mo Mo Mo Mo Mo Mo Mo Mo Mo Mo Mo Mo Mo Mo Mo Re Mo Mo Re Mo Re Re Re, Pmm2, ×4, 21.50, +1.4
Mo Mo Mo Re Mo Mo Mo Mo Mo Mo Mo Re Mo Mo Mo Mo Mo Mo Mo Mo Re Mo Mo Mo Mo Mo Mo Mo Mo Mo Mo Mo Mo Re Re Re, Pmm2, ×4, 21.49, +2.1
Mo Re Mo Mo Mo Mo Mo Mo Mo Re Mo Mo Mo Mo Mo Mo Mo Mo Mo Mo Mo Mo Re Mo Mo Mo Mo Mo Mo Mo Mo Mo Mo Re Re Re, Pmm2, ×4, 21.48, +0.4
Mo Re Mo Mo Mo Mo Mo Mo Mo Mo Mo Mo Mo Mo Mo Mo Mo Mo Mo Mo Mo Mo Mo Mo Mo Re Mo Mo Mo Mo Mo Re Mo Re Re Re, P4mm, ×2, 21.49, +1.2
Mo Re Mo Re Mo Mo Mo Mo Mo Mo Mo Mo Mo Mo Mo Mo Mo Mo Mo Mo Mo Mo Mo Mo Mo Mo Mo Mo Mo Mo Re Mo Mo Re Re Re, Pmm2, ×4, 21.50, +2.1
Mo Re Mo Mo Mo Mo Mo Mo Mo Mo Mo Mo Mo Mo Mo Mo Mo Mo Mo Mo Mo Mo Mo Mo Mo Mo Re Re Mo Mo Mo Mo Mo Re Re Re, Pmm2, ×4, 21.47, +0.1
Mo Re Mo Mo Mo Mo Re Mo Mo Mo Mo Mo Mo Mo Mo Mo Mo Mo Mo Mo Mo Mo Mo Mo Mo Mo Mo Mo Mo Mo Mo Re Mo Re Re Re, Pmm2, ×4, 21.47, +1.2
Mo Re Mo Mo Mo Mo Mo Mo Mo Mo Mo Re Mo Mo Mo Mo Re Mo Mo Mo Mo Re Mo Mo Mo Mo Mo Mo Mo Mo Mo Mo Mo Re Re Mo, Pmm2, ×4, 21.49, +2.2
Mo Re Mo Mo Mo Mo Mo Mo Mo Mo Re Mo Mo Mo Mo Mo Mo Mo Re Mo Mo Mo Mo Mo Mo Mo Mo Mo Mo Mo Mo Mo Mo Re Re Re, Pmm2, ×4, 21.50, +2.1
Mo Re Mo Re Mo Mo Mo Mo Mo Mo Mo Mo Mo Mo Mo Mo Mo Mo Mo Mo Mo Mo Mo Mo Mo Mo Mo Mo Mo Mo Mo Re Mo Re Re Re, P4mm, ×2, 21.49, +1.2
Mo Re Mo Mo Mo Mo Mo Mo Mo Mo Mo Mo Mo Mo Mo Mo Mo Mo Mo Mo Re Re Mo Mo Mo Mo Mo Mo Mo Mo Mo Mo Mo Re Re Re, Pmm2, ×4, 21.50, +2.2
Mo Re Mo Mo Mo Mo Mo Mo Mo Mo Mo Mo Mo Mo Mo Mo Mo Mo Mo Mo Mo Mo Mo Re Mo Mo Mo Mo Re Mo Mo Mo Mo Re Re Re, Pmm2, ×4, 21.50, +0.6
Mo Re Re Re Mo Mo Mo Mo Mo Mo Mo Mo Mo Mo Mo Mo Mo Mo Mo Mo Mo Mo Mo Mo Mo Mo Mo Mo Mo Mo Mo Mo Mo Re Re Re, Pmm2, ×4, 21.50, +2.3
Mo Re Mo Mo Mo Mo Mo Mo Mo Mo Mo Re Mo Mo Mo Mo Mo Mo Mo Mo Mo Re Mo Mo Mo Mo Mo Mo Mo Mo Mo Mo Mo Re Re Re, P4mm, ×2, 21.49, +0.1
Mo Re Mo Mo Mo Mo Mo Mo Mo Mo Mo Mo Mo Mo Mo Mo Mo Mo Mo Mo Mo Mo Mo Mo Mo Mo Mo Mo Mo Re Mo Mo Re Re Re Re, Pmm2, ×4, 21.49, +0.6
Mo Re Mo Mo Mo Mo Mo Re Mo Re Mo Mo Mo Mo Mo Mo Re Mo Mo Mo Mo Mo Mo Mo Mo Mo Mo Mo Mo Mo Mo Mo Mo Re Re Mo, Pmm2, ×4, 21.49, +2.0
Mo Re Mo Mo Mo Mo Mo Mo Mo Mo Mo Mo Mo Mo Mo Mo Mo Mo Mo Mo Mo Re Mo Mo Mo Mo Mo Mo Mo Re Mo Mo Mo Re Re Re, P4mm, ×2, 21.48, 0.0
Mo Re Mo Mo Mo Mo Mo Mo Mo Mo Re Mo Mo Mo Mo Mo Re Mo Mo Mo Mo Mo Mo Mo Mo Mo Re Mo Mo Mo Mo Mo Mo Re Re Mo, Pmm2, ×4, 21.48, +2.2
Mo Re Mo Mo Mo Mo Mo Mo Mo Mo Mo Re Re Mo Mo Mo Mo Mo Mo Mo Mo Mo Mo Mo Mo Mo Mo Mo Mo Mo Mo Mo Mo Re Re Re, Pmm2, ×4, 21.50, +2.1
Mo Re Mo Mo Mo Mo Mo Mo Mo Mo Mo Mo Mo Mo Mo Mo Mo Mo Mo Mo Mo Mo Re Mo Mo Mo Mo Mo Mo Mo Mo Mo Re Re Re Re, P-4m2, ×2, 21.50, +0.7
Mo Re Mo Re Mo Mo Mo Mo Mo Mo Mo Mo Mo Mo Mo Mo Mo Mo Mo Mo Mo Mo Mo Mo Mo Mo Mo Re Mo Mo Mo Mo Mo Re Re Re, P4/nmm, ×1, 21.49, 0.0
Mo Re Mo Mo Mo Mo Mo Mo Mo Mo Mo Mo Mo Re Mo Mo Mo Mo Mo Mo Mo Re Mo Mo Mo Mo Mo Mo Mo Mo Mo Mo Mo Re Re Re, P4mm, ×2, 21.49, +0.5
Mo Re Mo Mo Mo Mo Re Mo Mo Mo Mo Mo Mo Mo Re Mo Mo Mo Mo Mo Mo Mo Mo Mo Mo Mo Mo Mo Mo Mo Mo Mo Mo Re Re Re, Pmm2, ×4, 21.48, +0.4
Mo Re Mo Mo Mo Mo Re Mo Mo Mo Mo Mo Mo Mo Mo Mo Mo Mo Mo Mo Mo Mo Mo Mo Mo Mo Mo Re Mo Mo Mo Mo Mo Re Re Re, Pmm2, ×4, 21.48, +0.3
Mo Mo Mo Mo Mo Mo Mo Mo Mo Mo Mo Mo Mo Mo Mo Mo Mo Mo Mo Mo Re Mo Re Mo Mo Mo Mo Mo Re Mo Mo Mo Mo Re Re Re, Pmm2, ×4, 21.50, +2.2
Mo Re Mo Mo Mo Mo Mo Mo Mo Mo Mo Mo Mo Mo Mo Mo Mo Mo Mo Mo Mo Mo Mo Re Mo Mo Re Mo Mo Mo Mo Mo Mo Re Re Re, Pmm2, ×4, 21.49, +0.8
Re Re Mo Mo Mo Mo Mo Mo Mo Mo Mo Mo Mo Mo Mo Mo Mo Mo Mo Mo Mo Mo Mo Mo Mo Mo Mo Mo Mo Re Mo Mo Mo Re Re Re, Pmm2, ×4, 21.49, +2.1
Mo Mo Re Mo Mo Mo Mo Mo Mo Re Mo Mo Mo Mo Mo Mo Mo Mo Mo Mo Mo Re Mo Mo Mo Mo Mo Mo Mo Mo Mo Mo Mo Re Re Re, Pmm2, ×4, 21.49, +2.1
Mo Re Mo Mo Mo Mo Mo Mo Mo Mo Mo Re Mo Re Mo Mo Mo Mo Mo Mo Mo Mo Mo Mo Mo Mo Mo Mo Mo Mo Mo Mo Mo Re Re Re, P4mm, ×2, 21.48, +0.4
Mo Re Mo Re Mo Re Mo Mo Mo Mo Mo Mo Mo Mo Mo Mo Mo Mo Mo Mo Mo Mo Mo Mo Mo Mo Mo Mo Mo Mo Mo Mo Mo Re Re Re, P4mm, ×2, 21.48, +2.1
Mo Re Mo Re Mo Mo Mo Mo Mo Mo Re Mo Mo Mo Mo Re Mo Mo Mo Mo Mo Mo Mo Mo Mo Mo Mo Mo Mo Mo Mo Mo Mo Re Re Mo, Pmm2, ×4, 21.49, +2.1
Mo Re Mo Mo Mo Mo Mo Mo Mo Mo Mo Mo Mo Mo Mo Mo Re Mo Mo Mo Mo Mo Mo Mo Mo Mo Re Mo Mo Mo Mo Mo Re Re Re Mo, Pmm2, ×4, 21.50, +2.3
Mo Mo Re Mo Mo Mo Mo Mo Mo Mo Mo Mo Mo Mo Mo Mo Mo Mo Mo Mo Mo Re Mo Mo Mo Mo Mo Re Mo Mo Mo Mo Mo Re Re Re, Pmm2, ×4, 21.49, +2.1
Mo Re Mo Mo Mo Mo Mo Mo Mo Mo Mo Mo Mo Mo Mo Mo Mo Mo Mo Mo Mo Mo Mo Re Re Mo Mo Mo Mo Mo Mo Mo Mo Re Re Re, Pmm2, ×4, 21.49, +0.6
Mo Re Mo Mo Mo Mo Mo Mo Mo Mo Mo Mo Mo Re Mo Mo Mo Mo Mo Mo Mo Mo Mo Re Mo Mo Mo Mo Mo Mo Mo Mo Mo Re Re Re, P4/nmm, ×1, 21.50, +1.0
Mo Re Mo Mo Mo Mo Mo Mo Mo Mo Mo Mo Re Mo Mo Mo Mo Mo Mo Mo Mo Mo Mo Mo Mo Mo Mo Mo Re Mo Mo Mo Mo Re Re Re, Pmm2, ×4, 21.50, +2.2
Mo Re Mo Mo Re Mo Mo Mo Mo Mo Mo Mo Mo Mo Mo Mo Mo Mo Mo Mo Mo Mo Mo Mo Mo Mo Mo Mo Mo Mo Mo Mo Re Re Re Re, Pmmn, ×2, 21.50, +0.7
Mo Re Re Mo Mo Mo Mo Mo Mo Re Mo Mo Mo Mo Mo Mo Mo Mo Mo Mo Mo Mo Mo Mo Mo Mo Mo Mo Mo Mo Mo Mo Mo Re Re Re, Pmm2, ×4, 21.50, +2.3
Mo Re Mo Mo Mo Mo Mo Mo Mo Mo Mo Re Mo Mo Mo Mo Mo Mo Re Mo Mo Mo Mo Mo Mo Mo Mo Mo Mo Mo Mo Mo Mo Re Re Re, Pmm2, ×4, 21.49, +2.1
Mo Re Mo Mo Re Mo Mo Mo Mo Mo Mo Re Mo Mo Mo Mo Mo Mo Mo Mo Mo Mo Mo Mo Mo Mo Mo Mo Mo Mo Mo Mo Mo Re Re Re, Pmm2, ×4, 21.48, +0.4
Mo Re Mo Mo Mo Mo Mo Mo Mo Mo Mo Mo Mo Mo Mo Mo Mo Mo Re Mo Mo Re Mo Mo Mo Mo Mo Mo Mo Mo Mo Mo Mo Re Re Re, Pmm2, ×4, 21.49, +2.2
Mo Re Mo Mo Mo Mo Mo Mo Mo Mo Mo Mo Mo Mo Mo Mo Mo Mo Mo Mo Mo Mo Mo Mo Mo Mo Re Mo Mo Mo Mo Mo Re Re Re Re, Pmm2, ×4, 21.48, +0.4
Mo Re Mo Mo Mo Mo Mo Mo Mo Mo Mo Mo Mo Mo Mo Mo Mo Mo Mo Mo Mo Mo Mo Mo Re Mo Mo Mo Re Mo Mo Mo Mo Re Re Re, Pmm2, ×4, 21.48, +1.1
Mo Re Mo Mo Mo Mo Mo Mo Mo Mo Mo Mo Mo Mo Mo Mo Mo Mo Mo Mo Mo Mo Re Mo Mo Re Mo Mo Mo Mo Mo Mo Mo Re Re Re, Pmm2, ×4, 21.50, +0.6
Mo Re Mo Mo Mo Mo Mo Re Mo Mo Mo Mo Mo Mo Mo Mo Mo Mo Mo Mo Mo Mo Mo Mo Mo Mo Mo Mo Mo Mo Mo Re Mo Re Re Re, P4mm, ×2, 21.49, +1.2
Mo Re Mo Re Mo Mo Mo Mo Mo Re Mo Mo Mo Mo Mo Mo Mo Mo Mo Mo Mo Mo Mo Mo Mo Mo Mo Mo Mo Mo Mo Mo Mo Re Re Re, P4mm, ×2, 21.48, 0.0
Mo Re Mo Mo Mo Mo Mo Mo Mo Mo Mo Re Mo Mo Mo Mo Mo Mo Mo Mo Mo Mo Mo Mo Mo Re Mo Mo Mo Mo Mo Mo Mo Re Re Re, P4/nmm, ×1, 21.47, +0.6
Mo Re Mo Mo Mo Mo Mo Mo Mo Mo Mo Mo Mo Mo Mo Mo Mo Mo Mo Mo Mo Mo Mo Re Mo Mo Mo Mo Mo Mo Mo Mo Re Re Re Re, Pmm2, ×4, 21.49, +0.8
Mo Re Mo Re Mo Mo Mo Mo Mo Mo Mo Mo Mo Mo Mo Re Mo Mo Mo Mo Mo Mo Mo Mo Mo Mo Mo Mo Mo Mo Mo Mo Re Re Re Mo, Pmm2, ×4, 21.48, +2.1
Mo Mo Mo Mo Mo Mo Mo Mo Mo Mo Mo Mo Mo Mo Mo Mo Mo Mo Mo Mo Re Mo Re Mo Re Mo Mo Mo Mo Mo Mo Mo Mo Re Re Re, Pmm2, ×4, 21.50, +2.1
Mo Re Mo Mo Mo Mo Mo Mo Mo Mo Mo Mo Mo Mo Mo Mo Re Mo Mo Mo Mo Re Mo Mo Mo Mo Mo Mo Re Mo Mo Mo Mo Re Re Mo, Pmm2, ×4, 21.48, +2.1
Mo Mo Re Mo Mo Mo Mo Mo Mo Mo Mo Mo Mo Mo Mo Mo Mo Mo Mo Mo Mo Mo Re Mo Mo Mo Mo Re Mo Mo Mo Mo Mo Re Re Re, Pmm2, ×4, 21.50, +2.2
Mo Re Mo Mo Mo Mo Mo Mo Re Re Mo Mo Mo Mo Mo Mo Mo Mo Mo Mo Mo Mo Mo Mo Mo Mo Mo Mo Mo Mo Mo Mo Mo Re Re Re, Pmm2, ×4, 21.47, +0.1
Mo Re Mo Mo Mo Mo Mo Mo Mo Mo Mo Mo Mo Mo Mo Mo Mo Mo Mo Mo Mo Mo Mo Mo Mo Mo Mo Mo Re Mo Mo Mo Re Re Re Re, Pmm2, ×4, 21.49, +1.3
Mo Re Mo Mo Mo Mo Mo Re Mo Mo Mo Mo Mo Mo Re Mo Mo Mo Mo Mo Mo Mo Mo Mo Mo Mo Mo Mo Mo Mo Mo Mo Mo Re Re Re, Pmm2, ×4, 21.49, +0.4
Mo Re Mo Mo Mo Mo Mo Mo Mo Mo Re Mo Mo Mo Mo Mo Mo Mo Mo Mo Mo Mo Mo Mo Re Mo Mo Mo Mo Mo Mo Mo Mo Re Re Re, Pmm2, ×4, 21.48, +0.6
Mo Re Mo Mo Mo Mo Mo Mo Mo Mo Mo Mo Mo Mo Mo Mo Mo Mo Mo Mo Mo Re Mo Mo Mo Re Mo Mo Mo Mo Mo Mo Mo Re Re Re, P4mm, ×2, 21.48, +1.0
Mo Re Mo Mo Mo Mo Mo Mo Mo Mo Mo Re Mo Mo Mo Mo Mo Mo Mo Mo Mo Mo Mo Re Mo Mo Mo Mo Mo Mo Mo Mo Mo Re Re Re, P4mm, ×2, 21.48, +0.5
Mo Re Mo Mo Mo Mo Mo Mo Mo Mo Mo Mo Mo Mo Mo Mo Mo Mo Mo Mo Mo Mo Mo Re Mo Mo Mo Mo Mo Re Mo Mo Mo Re Re Re, P4mm, ×2, 21.49, +0.5
Mo Re Mo Re Mo Mo Mo Mo Mo Mo Mo Re Mo Mo Mo Re Mo Mo Mo Mo Mo Mo Mo Mo Mo Mo Mo Mo Mo Mo Mo Mo Mo Re Re Mo, Pmm2, ×4, 21.50, +2.1

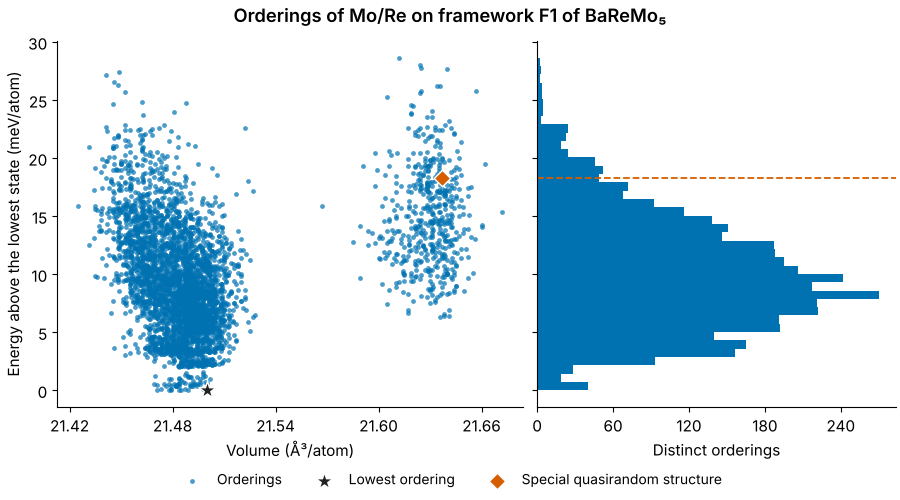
A sample of 4,020 orderings of Mo/Re in the 42-atom cell of framework F1, weighted towards low energies, lies from 0.0 to +28.7 meV/atom once relaxed. The special quasirandom structure lies at +18.3.
